# Isotope shifts of the vibrations: RbYbAu3, polymorph S27

The nominal charges in RbYbAu3 are Rb +1, Yb +2 and Au -1.

The modes are from r²SCAN+rVV10, in our DFT code. The log of the vibrations tells of the occupations.

Changing an isotope changes the masses and leaves the force constants alone, so the shifts show which atoms each line belongs to. The dynamical matrix was built again from the force constants that were calculated for the vibrations at Γ, with each of the elements below in turn given another mass, and modes were paired by the overlap of their eigenvectors. A star marks a pair whose squared overlap is under 0.7, where the new mass mixes neighbouring modes and the shift means little. The masses are physical constants.

| Element | Usual mass (amu) | Substituted mass (amu) |
| --- | --- | --- |
| Rb | 85.468 | 86.909 |

| cm⁻¹ | Symmetry | Rb's share (%), and shift with ⁸⁷Rb (cm⁻¹) |
| --- | --- | --- |
| 1.5 | A | 10, 0.00 |
| 1.5 | A | 10, 0.00 |
| 5.1 | A | 23, -0.01 |
| 5.1 | A | 22, -0.01 |
| 5.4 | A | 10, 0.00 |
| 6.1 | A | 81, -0.04 |
| 6.2 | A | 82, -0.04 |
| 9.8 | A | 5, 0.00 |
| 9.8 | A | 5, 0.00 |
| 10.3 | A | 10, -0.01 |
| 10.6 | A | 0, 0.00 |
| 12.5 | A | 99, -0.10 |
| 12.8 | A | 99, -0.11 |
| 18.4 | A | 11, -0.02 |
| 19.4 | A | 0, 0.00 |
| 21.5 | A | 84, -0.15 |
| 21.6 | A | 22, -0.04 |
| 21.7 | A | 23, -0.04 |
| 21.8 | A | 15, -0.03 |
| 21.8 | A | 15, -0.03 |
| 23.6 | A | 12, -0.02 |
| 23.6 | A | 12, -0.02 |
| 26.5 | A | 4, -0.01 |
| 26.5 | A | 4, -0.01 |
| 26.9 | A | 0, 0.00 |
| 29.3 | A | 0, 0.00 |
| 30.0 | A | 0, 0.00 |
| 30.0 | A | 0, 0.00 |
| 31.0 | A | 0, 0.00 |
| 31.4 | A | 0, 0.00 |
| 39.2 | A | 25, -0.08 |
| 40.7 | A | 17, -0.06 |
| 42.2 | A | 54, -0.19 |
| 42.3 | A | 54, -0.19 |
| 42.6 | A | 30, -0.12 |
| 43.3 | A | 41, -0.15 |
| 43.3 | A | 41, -0.15 |
| 43.8 | A | 41, -0.15 |
| 43.9 | A | 40, -0.15 |
| 44.0 | A | 66, -0.23 |
| 45.1 | A | 0, 0.00 |
| 46.3 | A | 19, -0.08 |
| 46.3 | A | 19, -0.08 |
| 46.4 | A | 0, 0.00 |
| 46.6 | A | 0, 0.00 |
| 47.1 | A | 4, -0.02 |
| 47.7 | A | 0, 0.00 |
| 50.0 | A | 76, -0.32 |
| 50.0 | A | 76, -0.32 |
| 52.7 | A | 64, -0.29 |
| 52.7 | A | 64, -0.29 |
| 53.4 | A | 58, -0.26 |
| 53.5 | A | 59, -0.26 |
| 55.4 | A | 61, -0.27 |
| 55.4 | A | 61, -0.27 |
| 55.5 | A | 37, -0.17 |
| 55.5 | A | 37, -0.17 |
| 56.0 | A | 63, -0.29 |
| 56.1 | A | 63, -0.29 |
| 66.4 | A | 13, -0.07 |
| 67.1 | A | 8, -0.05 |
| 67.5 | A | 7, -0.04 |
| 68.5 | A | 2, -0.01 |
| 81.4 | A | 50, -0.34 |
| 82.0 | A | 54, -0.38 |
| 83.5 | A | 44, -0.32 |
| 84.4 | A | 71, -0.50 |
| 86.0 | A | 20, -0.15 |
| 88.5 | A | 31, -0.23 |
| 89.4 | A | 30, -0.21 |
| 89.7 | A | 1, -0.01 |
| 89.8 | A | 1, -0.01 |
| 89.8 | A | 1, -0.01 |
| 89.8 | A | 1, -0.01 |
| 90.1 | A | 1, 0.00 |
| 90.1 | A | 1, 0.00 |
| 90.2 | A | 1, -0.01 |
| 90.2 | A | 1, -0.01 |
| 91.1 | A | 35, -0.25 |
| 94.0 | A | 0, 0.00 |
| 94.0 | A | 0, 0.00 |
| 94.3 | A | 1, 0.00 |
| 94.3 | A | 0, 0.00 |
| 94.4 | A | 1, 0.00 |
| 94.5 | A | 1, 0.00 |
| 94.5 | A | 61, -0.52 |
| 94.5 | A | 4, 0.00 |
| 94.6 | A | 0, 0.00 |
| 96.5 | A | 70, -0.56 |
| 104.3 | A | 6, -0.05 |
| 106.3 | A | 9, -0.08 |
| 106.6 | A | 11, -0.10 |
| 107.2 | A | 6, -0.05 |
| 131.0 | A | 0, 0.00 |
| 131.0 | A | 0, 0.00 |
| 131.3 | A | 0, 0.00 |
| 131.3 | A | 0, 0.00 |
| 131.3 | A | 0, 0.00 |
| 131.3 | A | 0, 0.00 |
| 131.3 | A | 0, 0.00 |
| 131.3 | A | 0, 0.00 |
| 131.9 | A | 0, 0.00 |
| 131.9 | A | 0, 0.00 |
| 132.0 | A | 0, 0.00 |
| 132.0 | A | 0, 0.00 |
| 132.3 | A | 0, 0.00 |
| 132.3 | A | 0, 0.00 |
| 132.3 | A | 0, 0.00 |
| 132.3 | A | 0, 0.00 |
| 135.7 | A | 0, 0.00 |
| 135.8 | A | 0, 0.00 |
| 136.5 | A | 0, 0.00 |
| 136.5 | A | 0, 0.00 |
| 136.5 | A | 0, 0.00 |
| 136.6 | A | 0, 0.00 |
| 137.0 | A | 0, 0.00 |
| 137.1 | A | 0, 0.00 |

For a small change of mass, or a mode that the element dominates, and unless the mode mixes with a near one of its own symmetry, a shift is close to ω[√(1 − s(1 − m/m′)) − 1], where m and m′ are the two masses and s is the element's share of the kinetic energy. That is exact for a diatomic molecule, and for any mode to first order in the change of mass. For the mode at 96 cm⁻¹ (A) with ⁸⁷Rb that is 96.5 × [√(1 − 0.704 × 0.0166) − 1] = -0.56 cm⁻¹, against -0.56 from the whole matrix. The shifts are harmonic, and leave out the change of volume and the disorder of a mixture of isotopes.

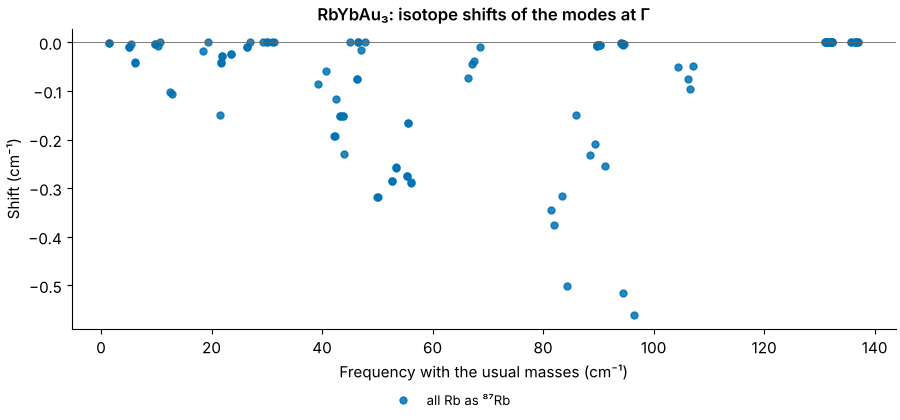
How far each real mode at Γ of polymorph S27 of RbYbAu3 moves when all atoms of one element are given another isotope's mass.
